# Bound pairs of defects: BeCr2Pt2F12, polymorph S10

The nominal charges in BeCr2Pt2F12 are Be +2, Cr +3, Pt +2 and F -1.

Defects of opposite charge attract, and two antisites that undo each other can sit side by side. So the cheapest neutral exchanges or pairs of vacancies were put in one cell and relaxed, the first on its chosen site and the second on the nearest site of its kind. A vacancy near its own interstitial wasn't tried. Such a pair may heal, but where it doesn't it can be much cheaper than the two apart. Such a cell is neutral, but its dipole still meets its images. That is taken away as for two point charges, of the size that the two have when apart, in the static permittivity, and half of it joins the error bar, taken at their nominal charges if those are larger.

The supercell of 68 atoms, the settings of VASP's r²SCAN+rVV10+U, the formation energy and the crystal's chemical potentials are those of the native point defects. There the perfect cell's energy was −840.0592 eV, and the band edges gave E_v = 2.502 eV and a gap of 0.05 eV.

## The Be-on-Pt antisite with the Pt-on-Be antisite

The two sites are 3.22 Å apart in the perfect crystal. VASP printed this energy after each step of the relaxation, in eV, and then these last iterations.

```
   1 F= -.80889315E+03 E0= -.80889004E+03  d E =-.622247E-02  mag=    -0.0000
   1 F= -.82698542E+03 E0= -.82697978E+03  d E =-.826985E+03  mag=     0.9615
   2 F= -.83179746E+03 E0= -.83179231E+03  d E =-.831797E+03  mag=     2.0000
   3 F= -.83411921E+03 E0= -.83411412E+03  d E =-.834119E+03  mag=     2.0000
   4 F= -.83428296E+03 E0= -.83428025E+03  d E =-.834283E+03  mag=     1.7802
   5 F= -.83535103E+03 E0= -.83535096E+03  d E =-.835351E+03  mag=     1.9991
   6 F= -.83577499E+03 E0= -.83577499E+03  d E =-.835775E+03  mag=     2.0000
   7 F= -.83617638E+03 E0= -.83617638E+03  d E =-.836176E+03  mag=     2.0000
   8 F= -.83640634E+03 E0= -.83640588E+03  d E =-.836406E+03  mag=     1.9829
   9 F= -.83643984E+03 E0= -.83643967E+03  d E =-.836440E+03  mag=     1.9969
  10 F= -.83667097E+03 E0= -.83667097E+03  d E =-.836671E+03  mag=     2.0000
  11 F= -.83688134E+03 E0= -.83688134E+03  d E =-.836881E+03  mag=     2.0000
  12 F= -.83697221E+03 E0= -.83697221E+03  d E =-.836972E+03  mag=     1.9999
  13 F= -.83715365E+03 E0= -.83715365E+03  d E =-.837154E+03  mag=     2.0000
  14 F= -.83727723E+03 E0= -.83727723E+03  d E =-.837277E+03  mag=     2.0000
  15 F= -.83744861E+03 E0= -.83744861E+03  d E =-.837449E+03  mag=     2.0000
  16 F= -.83752946E+03 E0= -.83752946E+03  d E =-.837529E+03  mag=     2.0000
  17 F= -.83760788E+03 E0= -.83760787E+03  d E =-.837608E+03  mag=     1.9999
  18 F= -.83763951E+03 E0= -.83763951E+03  d E =-.837640E+03  mag=     2.0000
  19 F= -.83765030E+03 E0= -.83765030E+03  d E =-.837650E+03  mag=     2.0000
  20 F= -.83767852E+03 E0= -.83767852E+03  d E =-.837679E+03  mag=     2.0000
  21 F= -.83770791E+03 E0= -.83770791E+03  d E =-.837708E+03  mag=     2.0000
  22 F= -.83773475E+03 E0= -.83773475E+03  d E =-.837735E+03  mag=     2.0000
  23 F= -.83774931E+03 E0= -.83774931E+03  d E =-.837749E+03  mag=     2.0000
  24 F= -.83778350E+03 E0= -.83778350E+03  d E =-.837784E+03  mag=     2.0000
  25 F= -.83777037E+03 E0= -.83777037E+03  d E =-.837770E+03  mag=     2.0000
  26 F= -.83780954E+03 E0= -.83780954E+03  d E =-.837810E+03  mag=     2.0000
  27 F= -.83780252E+03 E0= -.83780252E+03  d E =-.837803E+03  mag=     2.0000
  28 F= -.83781044E+03 E0= -.83781044E+03  d E =-.837810E+03  mag=     2.0000
  29 F= -.83780853E+03 E0= -.83780853E+03  d E =-.837809E+03  mag=     2.0000
  30 F= -.83782260E+03 E0= -.83782260E+03  d E =-.837823E+03  mag=     2.0000
  31 F= -.83781256E+03 E0= -.83781256E+03  d E =-.837813E+03  mag=     2.0000
  32 F= -.83782434E+03 E0= -.83782434E+03  d E =-.837824E+03  mag=     2.0000
  33 F= -.83776953E+03 E0= -.83776953E+03  d E =-.837770E+03  mag=     2.0000
  34 F= -.83782775E+03 E0= -.83782775E+03  d E =-.837828E+03  mag=     2.0000
  35 F= -.83783089E+03 E0= -.83783089E+03  d E =-.837831E+03  mag=     2.0000
  36 F= -.83758958E+03 E0= -.83758958E+03  d E =-.837590E+03  mag=     2.0000
  37 F= -.83782573E+03 E0= -.83782573E+03  d E =-.837826E+03  mag=     2.0000
  38 F= -.83779312E+03 E0= -.83779312E+03  d E =-.837793E+03  mag=     2.0000
  39 F= -.83783226E+03 E0= -.83783226E+03  d E =-.837832E+03  mag=     2.0000
  40 F= -.83782807E+03 E0= -.83782807E+03  d E =-.837828E+03  mag=     2.0000
  41 F= -.83783716E+03 E0= -.83783716E+03  d E =-.837837E+03  mag=     2.0000
  42 F= -.83783938E+03 E0= -.83783938E+03  d E =-.837839E+03  mag=     2.0000
  43 F= -.83782965E+03 E0= -.83782965E+03  d E =-.837830E+03  mag=     2.0000
  44 F= -.83783709E+03 E0= -.83783709E+03  d E =-.837837E+03  mag=     2.0000
  45 F= -.83699523E+03 E0= -.83699523E+03  d E =-.836995E+03  mag=     2.0000
  46 F= -.83783567E+03 E0= -.83783567E+03  d E =-.837836E+03  mag=     2.0000
  47 F= -.83779175E+03 E0= -.83779175E+03  d E =-.837792E+03  mag=     2.0000
  48 F= -.83783676E+03 E0= -.83783676E+03  d E =-.837837E+03  mag=     2.0000
   1 F= -.83783841E+03 E0= -.83783841E+03  d E =-.355088E-29  mag=     2.0000

       N       E                     dE             d eps       ncg     rms          rms(c)
DAV:   1    -0.837838391980E+03   -0.83784E+03   -0.32931E-04   608   0.545E-02    0.440E-02
DAV:   2    -0.837838403226E+03   -0.11246E-04   -0.11492E-04   600   0.817E-02    0.339E-02
DAV:   3    -0.837838408747E+03   -0.55206E-05   -0.55897E-05   584   0.361E-02
   1 F= -.83783841E+03 E0= -.83783841E+03  d E =-.355088E-29  mag=     2.0000

  free  energy   TOTEN  =      -837.83840875 eV
  energy  without entropy=     -837.83840875  energy(sigma->0) =     -837.83840875
```

With the other k-point the same atoms gave this.

```
   1 F= -.83780312E+03 E0= -.83780312E+03  d E =-.887581E-08  mag=     2.0000
```

Among the native defects, the two relaxed states gave these values.

| State | E_defect − E_perfect (eV) | Far atoms' constant (V) | E_corr (eV) | E_f against the pure elements, at E_F = 0 (eV) |
|---|---|---|---|---|
| Be-on-Pt antisite at 0 | 40.864 | 0.000 | 0.000 | −6.15 |
| Pt-on-Be antisite at 0 | −38.488 | 0.000 | 0.000 | 8.52 |

The pair's cell lies −837.8384 − (−840.0592) = 2.221 eV from the perfect one, and its largest force ended at 0.135 eV/Å. The relaxation and the second sampling of k took 146 min of wall time on 16 CPU cores. Far apart the two are cheapest at charges 0 and 0, where they cost (40.864) + (0.000) + (−38.488) + (0.000) = 2.376 eV, counting each one's difference and its correction. Their binding energy is 2.376 − (2.221) = 0.15 ± 0.03 eV, where a positive value means that they attract. The error bar covers the k-points, the corrections and the three relaxations, and leaves out strain between images and the functional. An exchange adds and removes nothing, so the pair costs 2.22 eV under any conditions.

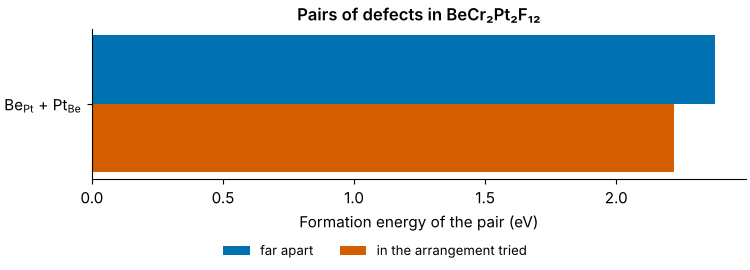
Each neutral pair's formation energy with its two defects far apart, and with the second on the nearest site of its kind to the first one's chosen site, which needn't be the closest pair in the crystal. The difference is their binding energy. A subscript is the site.

One arrangement of each pair was tried: the first defect on its chosen site, and the second on the nearest to that, which needn't be its own best. Another may bind more strongly.
